# Thermal conductivity of the lattice: SrSn3PbTe9, polymorph F1

The DFT runs are in VASP (r²SCAN+rVV10).

The nominal charges in SrSn3PbTe9 are Sr +2, Sn +4, Pb +4 and Te -2.

The phonons here are calculated in the learned interatomic potential that was used for the structure search.

Phonons carry heat in two ways. Each mode travels as a particle until it is scattered, which gives κ = Σ c·v·v·τ/V from its heat capacity c, group velocity v and lifetime τ. Where branches lie closer together than their widths, heat also passes between them like a wave. That second part, the coherence, comes from the terms of the Green–Kubo formula that join two different branches at one wave vector, each weighted by a Lorentzian of their difference in frequency with the sum of their widths. It is negligible in simple crystals, but its share grows with temperature, and it can dominate in large or soft cells. Both need the modes' widths, and so the cubic part of the energy.

Polymorph F1's values are those of ordering S7 (P1, 42 atoms) alone. It stands for 100% of the weight at 300 K, which is its own and that of any other orderings that weren't calculated and are assigned to it. It is periodic, so disorder among the sites isn't included.

## Polymorph F1

The structure (42 atoms in the primitive cell) is at rest in the potential, and its harmonic constants come from a supercell of 1260 atoms.

### How anharmonic it is

Six supercells were drawn at each temperature from the harmonic phonons' own distribution of displacements, with zero-point motion and without modes under 0.3 THz. The measure is the rms of the force that the harmonic constants miss, over the rms of the whole force. The test's supercell is smaller than the phonons', and has harmonic constants of its own. Perturbation theory is taken here to be rough where that passes 0.4.

| T (K) | All atoms | Sr | Sn | Te | Pb |
| --- | --- | --- | --- | --- | --- |
| 100 | 0.233 | 0.141 | 0.287 | 0.220 | 0.317 |
| 300 | 0.395 | 0.230 | 0.479 | 0.371 | 0.464 |
| 600 | 0.538 | 0.356 | 0.594 | 0.512 | 0.692 |

### Third-order force constants

Each atom of the primitive cell was moved by ±0.03 Å along each axis, together with each atom within 6.98 Å of it, in a supercell of 168 atoms. That took 60,840 supercells. From the force F on a third atom, Φ = −[F(+,+) − F(+,−) − F(−,+) + F(−,−)]/(4h²), where h is the step. The constants were kept for the 33,738 ordered sets of three atoms, the first in the primitive cell, that all lie within that range of one another. They should not depend on the order of the three, and averaging over the orders changed them by 3.30%. They should also sum to zero over any one atom, since moving the whole crystal costs nothing. The cut-off breaks that rule slightly, and restoring it changed them by 4.87%.

### Widths

A mode decays into two others, or merges with one, at a rate given by the golden rule, and its width is that rate over 2π. The sum runs over a mesh of 144 wave vectors, of which 74 are distinct, with tetrahedra for the conservation of energy. Natural isotopes add a width that doesn't depend on temperature. Widths here are full widths in THz, and a lifetime is τ = 1/(2π × width). These are the optical modes at Γ. The rule fails for a mode that is wider than its frequency, and overstates the isotopes' width in a flat branch. No separate long-range electric term is added to the phonons, so the splitting of longitudinal from transverse optical modes is missing at Γ and rough near it.

| Mode | THz | Width at 100 K | 300 K | 600 K | From isotopes | Lifetime at 300 K (ps) |
| --- | --- | --- | --- | --- | --- | --- |
| 4 | 0.33 | 0.0284 | 0.0924 | 0.1863 | 0.0000 | 1.72 |
| 5 | 0.45 | 0.0144 | 0.0465 | 0.0935 | 0.0000 | 3.43 |
| 6 | 0.48 | 0.0091 | 0.0293 | 0.0590 | 0.0000 | 5.43 |
| 7 | 0.50 | 0.0141 | 0.0457 | 0.0920 | 0.0000 | 3.49 |
| 8 | 0.56 | 0.0395 | 0.1245 | 0.2501 | 0.0000 | 1.28 |
| 9 | 0.68 | 0.0619 | 0.1994 | 0.4016 | 0.0000 | 0.798 |
| 10 | 0.73 | 0.0550 | 0.1762 | 0.3548 | 0.0000 | 0.903 |
| 11 | 0.85 | 0.0347 | 0.1097 | 0.2205 | 0.0000 | 1.45 |
| 12 | 0.88 | 0.0586 | 0.1883 | 0.3792 | 0.0000 | 0.845 |
| 13 | 0.91 | 0.0323 | 0.1038 | 0.2089 | 0.0000 | 1.53 |
| 14 | 0.92 | 0.0454 | 0.1452 | 0.2921 | 0.0000 | 1.10 |
| 15 | 0.96 | 0.0150 | 0.0480 | 0.0967 | 0.0001 | 3.31 |
| 16 | 0.98 | 0.0161 | 0.0517 | 0.1042 | 0.0001 | 3.07 |
| 17 | 1.01 | 0.0131 | 0.0418 | 0.0840 | 0.0001 | 3.80 |
| 18 | 1.07 | 0.0493 | 0.1582 | 0.3185 | 0.0001 | 1.01 |
| 19 | 1.14 | 0.0604 | 0.1928 | 0.3878 | 0.0002 | 0.825 |
| 20 | 1.18 | 0.0601 | 0.1893 | 0.3803 | 0.0002 | 0.840 |
| 21 | 1.24 | 0.0935 | 0.2990 | 0.6018 | 0.0001 | 0.532 |
| 22 | 1.25 | 0.0773 | 0.2485 | 0.5003 | 0.0002 | 0.640 |
| 23 | 1.27 | 0.0583 | 0.1860 | 0.3742 | 0.0003 | 0.855 |
| 24 | 1.31 | 0.0211 | 0.0670 | 0.1348 | 0.0001 | 2.37 |
| 25 | 1.35 | 0.0700 | 0.2180 | 0.4377 | 0.0003 | 0.729 |
| 26 | 1.38 | 0.0298 | 0.0936 | 0.1881 | 0.0003 | 1.69 |
| 27 | 1.39 | 0.0182 | 0.0592 | 0.1193 | 0.0002 | 2.68 |
| 28 | 1.43 | 0.0422 | 0.1344 | 0.2704 | 0.0003 | 1.18 |
| 29 | 1.45 | 0.0369 | 0.1172 | 0.2358 | 0.0003 | 1.35 |
| 30 | 1.46 | 0.0416 | 0.1300 | 0.2612 | 0.0003 | 1.22 |
| 31 | 1.48 | 0.0407 | 0.1291 | 0.2596 | 0.0003 | 1.23 |
| 32 | 1.54 | 0.0333 | 0.1051 | 0.2112 | 0.0004 | 1.51 |
| 33 | 1.56 | 0.0366 | 0.1145 | 0.2299 | 0.0004 | 1.39 |
| 34 | 1.59 | 0.0466 | 0.1464 | 0.2942 | 0.0006 | 1.08 |
| 35 | 1.62 | 0.0250 | 0.0785 | 0.1576 | 0.0006 | 2.01 |
| 36 | 1.63 | 0.0331 | 0.1039 | 0.2086 | 0.0005 | 1.52 |
| 37 | 1.64 | 0.0331 | 0.1034 | 0.2077 | 0.0007 | 1.53 |
| 38 | 1.68 | 0.0319 | 0.1018 | 0.2048 | 0.0005 | 1.56 |
| 39 | 1.70 | 0.0200 | 0.0630 | 0.1266 | 0.0008 | 2.49 |
| 40 | 1.73 | 0.0322 | 0.1012 | 0.2033 | 0.0006 | 1.56 |
| 41 | 1.76 | 0.0350 | 0.1100 | 0.2211 | 0.0005 | 1.44 |
| 42 | 1.77 | 0.0435 | 0.1336 | 0.2679 | 0.0006 | 1.19 |
| 43 | 1.77 | 0.0305 | 0.0972 | 0.1956 | 0.0006 | 1.63 |
| 44 | 1.80 | 0.0405 | 0.1269 | 0.2548 | 0.0006 | 1.25 |
| 45 | 1.83 | 0.0267 | 0.0840 | 0.1687 | 0.0007 | 1.88 |
| 46 | 1.88 | 0.0316 | 0.0997 | 0.2004 | 0.0007 | 1.58 |
| 47 | 1.90 | 0.0371 | 0.1153 | 0.2313 | 0.0008 | 1.37 |
| 48 | 1.90 | 0.0316 | 0.0994 | 0.1997 | 0.0008 | 1.59 |
| 49 | 1.91 | 0.0278 | 0.0875 | 0.1758 | 0.0006 | 1.81 |
| 50 | 1.98 | 0.0480 | 0.1470 | 0.2946 | 0.0005 | 1.08 |
| 51 | 1.98 | 0.0346 | 0.1063 | 0.2130 | 0.0007 | 1.49 |
| 52 | 2.02 | 0.0416 | 0.1279 | 0.2564 | 0.0006 | 1.24 |
| 53 | 2.12 | 0.0394 | 0.1222 | 0.2451 | 0.0011 | 1.29 |
| 54 | 2.15 | 0.0521 | 0.1586 | 0.3176 | 0.0008 | 0.999 |
| 55 | 2.17 | 0.0769 | 0.2315 | 0.4632 | 0.0015 | 0.683 |
| 56 | 2.19 | 0.0386 | 0.1183 | 0.2371 | 0.0010 | 1.33 |
| 57 | 2.21 | 0.0458 | 0.1411 | 0.2829 | 0.0009 | 1.12 |
| 58 | 2.28 | 0.0354 | 0.1084 | 0.2172 | 0.0013 | 1.45 |
| 59 | 2.32 | 0.0296 | 0.0910 | 0.1825 | 0.0012 | 1.73 |
| 60 | 2.36 | 0.0307 | 0.0939 | 0.1882 | 0.0010 | 1.68 |
| 61 | 2.38 | 0.0279 | 0.0861 | 0.1728 | 0.0009 | 1.83 |
| 62 | 2.39 | 0.0314 | 0.0962 | 0.1929 | 0.0012 | 1.63 |
| 63 | 2.44 | 0.0322 | 0.0985 | 0.1973 | 0.0010 | 1.60 |
| 64 | 2.47 | 0.0360 | 0.1089 | 0.2179 | 0.0013 | 1.44 |
| 65 | 2.52 | 0.0416 | 0.1269 | 0.2541 | 0.0013 | 1.24 |
| 66 | 2.52 | 0.0340 | 0.1032 | 0.2067 | 0.0013 | 1.52 |
| 67 | 2.55 | 0.0442 | 0.1335 | 0.2673 | 0.0010 | 1.18 |
| 68 | 2.57 | 0.0494 | 0.1487 | 0.2976 | 0.0014 | 1.06 |
| 69 | 2.59 | 0.0453 | 0.1370 | 0.2743 | 0.0020 | 1.15 |
| 70 | 2.62 | 0.0412 | 0.1237 | 0.2475 | 0.0015 | 1.27 |
| 71 | 2.65 | 0.0381 | 0.1143 | 0.2286 | 0.0021 | 1.37 |
| 72 | 2.67 | 0.0601 | 0.1796 | 0.3592 | 0.0025 | 0.874 |
| 73 | 2.69 | 0.0521 | 0.1551 | 0.3101 | 0.0035 | 1.00 |
| 74 | 2.70 | 0.0571 | 0.1705 | 0.3408 | 0.0019 | 0.924 |
| 75 | 2.71 | 0.0483 | 0.1443 | 0.2886 | 0.0020 | 1.09 |
| 76 | 2.73 | 0.0296 | 0.0886 | 0.1772 | 0.0026 | 1.74 |
| 77 | 2.77 | 0.0445 | 0.1327 | 0.2652 | 0.0020 | 1.18 |
| 78 | 2.79 | 0.0548 | 0.1630 | 0.3257 | 0.0024 | 0.963 |
| 79 | 2.80 | 0.0484 | 0.1428 | 0.2852 | 0.0024 | 1.10 |
| 80 | 2.82 | 0.0597 | 0.1756 | 0.3506 | 0.0029 | 0.891 |
| 81 | 2.84 | 0.0536 | 0.1591 | 0.3179 | 0.0028 | 0.983 |
| 82 | 2.85 | 0.0546 | 0.1610 | 0.3216 | 0.0029 | 0.971 |
| 83 | 2.87 | 0.0378 | 0.1124 | 0.2248 | 0.0041 | 1.37 |
| 84 | 2.89 | 0.0488 | 0.1441 | 0.2879 | 0.0022 | 1.09 |
| 85 | 2.91 | 0.0568 | 0.1674 | 0.3343 | 0.0028 | 0.935 |
| 86 | 2.94 | 0.0333 | 0.0992 | 0.1982 | 0.0032 | 1.55 |
| 87 | 2.95 | 0.0395 | 0.1160 | 0.2316 | 0.0057 | 1.31 |
| 88 | 2.97 | 0.0635 | 0.1857 | 0.3705 | 0.0041 | 0.838 |
| 89 | 2.98 | 0.0560 | 0.1641 | 0.3274 | 0.0033 | 0.951 |
| 90 | 3.00 | 0.0527 | 0.1552 | 0.3099 | 0.0023 | 1.01 |
| 91 | 3.01 | 0.0501 | 0.1465 | 0.2924 | 0.0034 | 1.06 |
| 92 | 3.04 | 0.0497 | 0.1447 | 0.2886 | 0.0038 | 1.07 |
| 93 | 3.05 | 0.0398 | 0.1168 | 0.2332 | 0.0035 | 1.32 |
| 94 | 3.07 | 0.0345 | 0.1012 | 0.2021 | 0.0022 | 1.54 |
| 95 | 3.16 | 0.0344 | 0.1017 | 0.2032 | 0.0022 | 1.53 |
| 96 | 3.18 | 0.0434 | 0.1279 | 0.2554 | 0.0016 | 1.23 |
| 97 | 3.20 | 0.0450 | 0.1316 | 0.2625 | 0.0023 | 1.19 |
| 98 | 3.24 | 0.0297 | 0.0876 | 0.1749 | 0.0022 | 1.77 |
| 99 | 3.34 | 0.0482 | 0.1397 | 0.2786 | 0.0016 | 1.13 |
| 100 | 3.40 | 0.0746 | 0.2163 | 0.4313 | 0.0028 | 0.726 |
| 101 | 3.43 | 0.0488 | 0.1431 | 0.2856 | 0.0012 | 1.10 |
| 102 | 3.44 | 0.0814 | 0.2350 | 0.4682 | 0.0019 | 0.672 |
| 103 | 3.51 | 0.0630 | 0.1819 | 0.3625 | 0.0017 | 0.867 |
| 104 | 3.54 | 0.0532 | 0.1543 | 0.3075 | 0.0009 | 1.03 |
| 105 | 3.61 | 0.0708 | 0.2038 | 0.4060 | 0.0014 | 0.776 |
| 106 | 3.62 | 0.0667 | 0.1915 | 0.3815 | 0.0014 | 0.825 |
| 107 | 3.72 | 0.0943 | 0.2700 | 0.5376 | 0.0006 | 0.588 |
| 108 | 3.73 | 0.0833 | 0.2385 | 0.4749 | 0.0009 | 0.665 |
| 109 | 3.80 | 0.0910 | 0.2600 | 0.5175 | 0.0003 | 0.611 |
| 110 | 3.88 | 0.0506 | 0.1443 | 0.2871 | 0.0015 | 1.09 |
| 111 | 3.94 | 0.0320 | 0.0925 | 0.1843 | 0.0009 | 1.70 |
| 112 | 3.96 | 0.0240 | 0.0696 | 0.1388 | 0.0012 | 2.25 |
| 113 | 4.10 | 0.0531 | 0.1513 | 0.3010 | 0.0008 | 1.05 |
| 114 | 4.15 | 0.0416 | 0.1181 | 0.2349 | 0.0005 | 1.34 |
| 115 | 4.22 | 0.0341 | 0.0963 | 0.1913 | 0.0305 | 1.26 |
| 116 | 4.30 | 0.0333 | 0.0937 | 0.1862 | 0.0025 | 1.65 |
| 117 | 4.31 | 0.0296 | 0.0833 | 0.1654 | 0.0019 | 1.87 |
| 118 | 4.36 | 0.0443 | 0.1246 | 0.2477 | 0.0160 | 1.13 |
| 119 | 4.38 | 0.0382 | 0.1073 | 0.2133 | 0.0074 | 1.39 |
| 120 | 4.40 | 0.0502 | 0.1415 | 0.2812 | 0.0022 | 1.11 |
| 121 | 4.46 | 0.0328 | 0.0919 | 0.1826 | 0.0011 | 1.71 |
| 122 | 4.48 | 0.0392 | 0.1103 | 0.2193 | 0.0050 | 1.38 |
| 123 | 4.56 | 0.0375 | 0.1048 | 0.2081 | 0.0064 | 1.43 |
| 124 | 4.62 | 0.0376 | 0.1043 | 0.2071 | 0.0123 | 1.36 |
| 125 | 4.64 | 0.0276 | 0.0766 | 0.1520 | 0.0337 | 1.44 |
| 126 | 4.78 | 0.0197 | 0.0543 | 0.1077 | 0.0000 | 2.93 |

Over the whole mesh at 300 K, with the branches numbered by frequency and the means weighted by heat capacity:

| Branch | Mean THz | Heat capacity (kJ/(m³ K)) | Mean speed (km/s) | Mean width (THz) | Particle conductivity (mW/(m K)) |
| --- | --- | --- | --- | --- | --- |
| 1 | 0.57 | 9.8 | 0.481 | 0.0939 | 18.0 |
| 2 | 0.64 | 10.3 | 0.516 | 0.1087 | 11.1 |
| 3 | 0.76 | 10.3 | 0.672 | 0.0960 | 8.4 |
| 4 | 0.82 | 10.3 | 0.712 | 0.0646 | 9.8 |
| 5 | 0.88 | 10.3 | 0.747 | 0.0617 | 10.5 |
| 6 | 0.92 | 10.3 | 0.700 | 0.0575 | 9.6 |
| 7 | 0.97 | 10.3 | 0.671 | 0.0612 | 8.8 |
| 8 | 1.00 | 10.3 | 0.774 | 0.0614 | 10.2 |
| 9 | 1.04 | 10.3 | 0.675 | 0.0673 | 5.7 |
| 10 | 1.08 | 10.3 | 0.740 | 0.0694 | 7.5 |
| 11 | 1.12 | 10.3 | 0.624 | 0.0777 | 3.9 |
| 12 | 1.15 | 10.3 | 0.566 | 0.0749 | 3.8 |
| 13 | 1.18 | 10.3 | 0.450 | 0.0755 | 2.4 |
| 14 | 1.20 | 10.3 | 0.513 | 0.0758 | 3.0 |
| 15 | 1.23 | 10.3 | 0.510 | 0.0724 | 3.0 |
| 16 | 1.26 | 10.3 | 0.392 | 0.0735 | 1.8 |
| 17 | 1.28 | 10.3 | 0.529 | 0.0775 | 2.8 |
| 18 | 1.31 | 10.3 | 0.443 | 0.0808 | 2.0 |
| 19 | 1.33 | 10.3 | 0.436 | 0.0871 | 2.0 |
| 20 | 1.36 | 10.3 | 0.385 | 0.0900 | 1.4 |
| 21 | 1.39 | 10.3 | 0.331 | 0.0885 | 1.0 |
| 22 | 1.41 | 10.3 | 0.299 | 0.0836 | 0.8 |
| 23 | 1.45 | 10.3 | 0.370 | 0.0873 | 1.3 |
| 24 | 1.47 | 10.3 | 0.381 | 0.0840 | 1.3 |
| 25 | 1.50 | 10.3 | 0.378 | 0.0801 | 1.4 |
| 26 | 1.52 | 10.3 | 0.401 | 0.0758 | 1.8 |
| 27 | 1.54 | 10.3 | 0.438 | 0.0807 | 2.0 |
| 28 | 1.56 | 10.3 | 0.476 | 0.0807 | 2.4 |
| 29 | 1.59 | 10.3 | 0.398 | 0.0809 | 1.6 |
| 30 | 1.61 | 10.3 | 0.408 | 0.0781 | 2.0 |
| 31 | 1.63 | 10.3 | 0.391 | 0.0835 | 1.8 |
| 32 | 1.65 | 10.3 | 0.356 | 0.0804 | 1.2 |
| 33 | 1.68 | 10.3 | 0.311 | 0.0844 | 0.9 |
| 34 | 1.71 | 10.3 | 0.308 | 0.0844 | 0.9 |
| 35 | 1.73 | 10.3 | 0.327 | 0.0871 | 1.0 |
| 36 | 1.76 | 10.3 | 0.362 | 0.0854 | 1.3 |
| 37 | 1.78 | 10.3 | 0.379 | 0.0867 | 1.3 |
| 38 | 1.81 | 10.3 | 0.358 | 0.0908 | 1.3 |
| 39 | 1.83 | 10.3 | 0.406 | 0.0951 | 1.4 |
| 40 | 1.86 | 10.3 | 0.437 | 0.1031 | 1.6 |
| 41 | 1.88 | 10.3 | 0.404 | 0.1101 | 1.3 |
| 42 | 1.91 | 10.3 | 0.491 | 0.1174 | 1.9 |
| 43 | 1.94 | 10.3 | 0.529 | 0.1121 | 2.1 |
| 44 | 1.97 | 10.3 | 0.603 | 0.1195 | 3.0 |
| 45 | 2.00 | 10.3 | 0.591 | 0.1147 | 2.7 |
| 46 | 2.02 | 10.3 | 0.532 | 0.1141 | 2.6 |
| 47 | 2.05 | 10.3 | 0.456 | 0.1297 | 1.3 |
| 48 | 2.08 | 10.3 | 0.486 | 0.1165 | 1.7 |
| 49 | 2.10 | 10.2 | 0.531 | 0.1219 | 2.1 |
| 50 | 2.12 | 10.2 | 0.471 | 0.1299 | 1.5 |
| 51 | 2.15 | 10.2 | 0.522 | 0.1241 | 1.9 |
| 52 | 2.17 | 10.2 | 0.528 | 0.1210 | 2.0 |
| 53 | 2.20 | 10.2 | 0.480 | 0.1286 | 1.6 |
| 54 | 2.22 | 10.2 | 0.560 | 0.1229 | 2.2 |
| 55 | 2.25 | 10.2 | 0.513 | 0.1251 | 1.8 |
| 56 | 2.27 | 10.2 | 0.456 | 0.1288 | 1.5 |
| 57 | 2.30 | 10.2 | 0.452 | 0.1260 | 1.5 |
| 58 | 2.33 | 10.2 | 0.530 | 0.1195 | 1.8 |
| 59 | 2.37 | 10.2 | 0.398 | 0.1166 | 1.0 |
| 60 | 2.39 | 10.2 | 0.458 | 0.1087 | 1.5 |
| 61 | 2.42 | 10.2 | 0.401 | 0.1081 | 1.2 |
| 62 | 2.44 | 10.2 | 0.392 | 0.1131 | 1.3 |
| 63 | 2.47 | 10.2 | 0.372 | 0.1099 | 1.0 |
| 64 | 2.50 | 10.2 | 0.371 | 0.1096 | 1.0 |
| 65 | 2.52 | 10.2 | 0.346 | 0.1161 | 0.8 |
| 66 | 2.55 | 10.2 | 0.338 | 0.1142 | 0.7 |
| 67 | 2.58 | 10.2 | 0.383 | 0.1186 | 1.1 |
| 68 | 2.60 | 10.2 | 0.349 | 0.1180 | 0.7 |
| 69 | 2.62 | 10.2 | 0.343 | 0.1204 | 0.7 |
| 70 | 2.64 | 10.2 | 0.336 | 0.1228 | 0.7 |
| 71 | 2.66 | 10.2 | 0.287 | 0.1298 | 0.5 |
| 72 | 2.68 | 10.2 | 0.327 | 0.1303 | 0.6 |
| 73 | 2.71 | 10.2 | 0.271 | 0.1303 | 0.4 |
| 74 | 2.73 | 10.2 | 0.310 | 0.1330 | 0.7 |
| 75 | 2.75 | 10.2 | 0.305 | 0.1445 | 0.5 |
| 76 | 2.77 | 10.2 | 0.279 | 0.1445 | 0.4 |
| 77 | 2.79 | 10.2 | 0.293 | 0.1358 | 0.5 |
| 78 | 2.81 | 10.2 | 0.281 | 0.1372 | 0.4 |
| 79 | 2.82 | 10.2 | 0.278 | 0.1443 | 0.4 |
| 80 | 2.84 | 10.2 | 0.254 | 0.1358 | 0.3 |
| 81 | 2.86 | 10.2 | 0.240 | 0.1364 | 0.3 |
| 82 | 2.87 | 10.2 | 0.216 | 0.1392 | 0.3 |
| 83 | 2.89 | 10.2 | 0.241 | 0.1347 | 0.3 |
| 84 | 2.91 | 10.2 | 0.220 | 0.1400 | 0.3 |
| 85 | 2.92 | 10.2 | 0.198 | 0.1345 | 0.2 |
| 86 | 2.94 | 10.2 | 0.248 | 0.1325 | 0.3 |
| 87 | 2.95 | 10.2 | 0.236 | 0.1268 | 0.3 |
| 88 | 2.97 | 10.2 | 0.210 | 0.1271 | 0.3 |
| 89 | 2.99 | 10.1 | 0.237 | 0.1256 | 0.3 |
| 90 | 3.01 | 10.1 | 0.191 | 0.1313 | 0.2 |
| 91 | 3.03 | 10.1 | 0.214 | 0.1301 | 0.3 |
| 92 | 3.05 | 10.1 | 0.230 | 0.1326 | 0.3 |
| 93 | 3.08 | 10.1 | 0.248 | 0.1325 | 0.4 |
| 94 | 3.10 | 10.1 | 0.296 | 0.1367 | 0.5 |
| 95 | 3.13 | 10.1 | 0.350 | 0.1370 | 0.7 |
| 96 | 3.16 | 10.1 | 0.293 | 0.1363 | 0.5 |
| 97 | 3.20 | 10.1 | 0.362 | 0.1431 | 0.8 |
| 98 | 3.23 | 10.1 | 0.297 | 0.1446 | 0.5 |
| 99 | 3.27 | 10.1 | 0.331 | 0.1484 | 0.6 |
| 100 | 3.30 | 10.1 | 0.280 | 0.1634 | 0.4 |
| 101 | 3.33 | 10.1 | 0.318 | 0.1572 | 0.4 |
| 102 | 3.37 | 10.1 | 0.312 | 0.1546 | 0.4 |
| 103 | 3.40 | 10.1 | 0.326 | 0.1643 | 0.5 |
| 104 | 3.44 | 10.1 | 0.297 | 0.1578 | 0.4 |
| 105 | 3.47 | 10.1 | 0.366 | 0.1575 | 0.7 |
| 106 | 3.53 | 10.1 | 0.395 | 0.1792 | 0.8 |
| 107 | 3.56 | 10.1 | 0.437 | 0.1817 | 0.8 |
| 108 | 3.60 | 10.1 | 0.414 | 0.1854 | 0.8 |
| 109 | 3.66 | 10.1 | 0.488 | 0.1644 | 1.5 |
| 110 | 3.72 | 10.0 | 0.371 | 0.1487 | 0.8 |
| 111 | 3.79 | 10.0 | 0.462 | 0.1486 | 1.4 |
| 112 | 3.85 | 10.0 | 0.588 | 0.1474 | 1.8 |
| 113 | 3.95 | 10.0 | 0.623 | 0.1291 | 2.4 |
| 114 | 4.01 | 10.0 | 0.568 | 0.1077 | 2.2 |
| 115 | 4.09 | 10.0 | 0.445 | 0.1112 | 1.5 |
| 116 | 4.15 | 10.0 | 0.311 | 0.1143 | 1.0 |
| 117 | 4.23 | 10.0 | 0.375 | 0.1054 | 1.6 |
| 118 | 4.29 | 9.9 | 0.271 | 0.1254 | 0.7 |
| 119 | 4.32 | 9.9 | 0.209 | 0.1204 | 0.5 |
| 120 | 4.39 | 9.9 | 0.248 | 0.1148 | 1.0 |
| 121 | 4.44 | 9.9 | 0.217 | 0.0930 | 0.4 |
| 122 | 4.51 | 9.9 | 0.083 | 0.0928 | 0.1 |
| 123 | 4.56 | 9.9 | 0.112 | 0.0990 | 0.1 |
| 124 | 4.60 | 9.9 | 0.134 | 0.0897 | 0.1 |
| 125 | 4.65 | 9.9 | 0.144 | 0.0823 | 0.2 |
| 126 | 4.73 | 9.9 | 0.098 | 0.0925 | 0.1 |

The heat capacity comes to 1.28 MJ/(m³ K), and the last column to 0.234 W/(m K). The mean mode moves at 0.39 km/s and has a width of 0.11 THz, against a mean spacing between branches of 4.78/126 = 0.038 THz. Weighted by the particle conductivity, the median speed is 1.02 km/s, the median lifetime 2.3 ps and the median mean free path 2.1 nm.

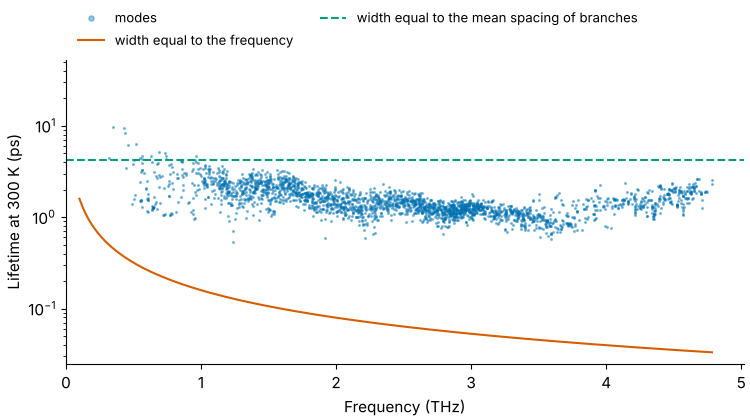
The lifetimes at 300 K of 2,500 modes of F1, picked at random from the mesh's distinct wave vectors. Modes below the dashed line overlap their neighbours, as do some above it where branches crowd. Below the solid line a mode would hardly oscillate, and none of those drawn lies there.

### The conductivity

Conductivities are in W/(m K). x, y and z are the Cartesian axes in which the conventional cell's unit vectors are a = (1.000, −0.001, −0.002), b = (0.001, 1.000, 0.003), c = (0.014, 0.194, 0.981).

| T (K) | xx | yy | zz | yz | xz | xy | Mean as particles | Mean between branches | Mean in total | Width ÷ frequency, capped at 100%, mean by heat capacity |
| --- | --- | --- | --- | --- | --- | --- | --- | --- | --- | --- |
| 50 | 2.589 | 1.890 | 0.447 | −0.014 | −0.001 | −0.402 | 1.324 | 0.319 | 1.642 | 0.8% |
| 100 | 1.754 | 1.442 | 0.282 | −0.003 | −0.006 | −0.211 | 0.681 | 0.478 | 1.159 | 1.7% |
| 150 | 1.425 | 1.242 | 0.245 | 0.000 | −0.007 | −0.152 | 0.462 | 0.509 | 0.970 | 2.5% |
| 200 | 1.232 | 1.113 | 0.230 | 0.001 | −0.007 | −0.120 | 0.349 | 0.509 | 0.858 | 3.4% |
| 300 | 1.006 | 0.948 | 0.219 | 0.001 | −0.006 | −0.087 | 0.234 | 0.490 | 0.724 | 5.1% |
| 400 | 0.872 | 0.842 | 0.215 | 0.001 | −0.006 | −0.069 | 0.176 | 0.467 | 0.643 | 6.8% |
| 500 | 0.781 | 0.766 | 0.214 | 0.001 | −0.006 | −0.057 | 0.141 | 0.446 | 0.587 | 8.5% |
| 600 | 0.714 | 0.708 | 0.213 | 0.001 | −0.006 | −0.049 | 0.118 | 0.427 | 0.545 | 10.1% |
| 750 | 0.639 | 0.642 | 0.212 | 0.001 | −0.005 | −0.040 | 0.094 | 0.403 | 0.498 | 12.7% |
| 900 | 0.584 | 0.592 | 0.211 | 0.001 | −0.005 | −0.034 | 0.079 | 0.383 | 0.462 | 15.2% |

At 300 K the principal values are 0.219, 0.885 and 1.07, and the terms between branches give 68% of the mean. From 300 to 600 K the mean goes as T to the power −0.41, where particles with a classical heat capacity would give −1. The value at 50 K hangs on few modes, and is the least sure.

With the heat capacity C, the mean conductivity gives the diffusivity κ/C, which sets how fast a change of temperature spreads, and the effusivity √(κC), which sets how much heat a surface takes up.

| T (K) | κ (W/(m K)) | C (MJ/(m³ K)) | Diffusivity (mm²/s) | Effusivity (W √s/(m² K)) |
| --- | --- | --- | --- | --- |
| 100 | 1.16 | 1.14 | 1.01 | 1150 |
| 300 | 0.724 | 1.28 | 0.564 | 960 |
| 600 | 0.545 | 1.30 | 0.420 | 840 |

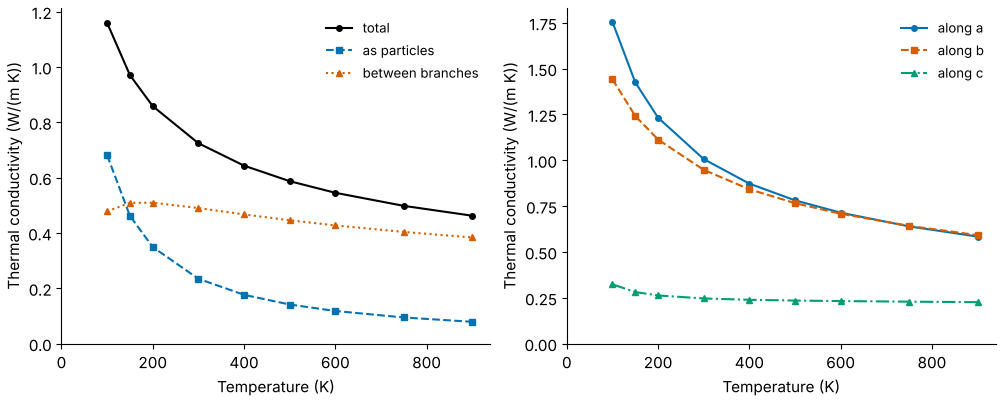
The lattice's thermal conductivity of F1, from the first run (on a mesh, with Lorentzian lines), as the mean over directions with its two parts (left), and in total along the conventional cell's axes (right).

### Which phonons carry it

| Frequency (THz) | Particle conductivity at 300 K (mW/(m K)) |
| --- | --- |
| 0.00 to 0.24 | 6.5 |
| 0.24 to 0.48 | 22.8 |
| 0.48 to 0.72 | 24.7 |
| 0.72 to 0.96 | 31.3 |
| 0.96 to 1.20 | 29.4 |
| 1.20 to 1.44 | 12.2 |
| 1.44 to 1.67 | 16.5 |
| 1.67 to 1.91 | 15.5 |
| 1.91 to 2.15 | 18.0 |
| 2.15 to 2.39 | 12.8 |
| 2.39 to 2.63 | 9.4 |
| 2.63 to 2.87 | 5.7 |
| 2.87 to 3.11 | 3.5 |
| 3.11 to 3.35 | 4.2 |
| 3.35 to 3.59 | 3.4 |
| 3.59 to 3.83 | 4.5 |
| 3.83 to 4.07 | 6.5 |
| 4.07 to 4.31 | 5.1 |
| 4.31 to 4.54 | 1.9 |
| 4.54 to 4.78 | 0.5 |

| Mean free path up to (nm) | Share of the particle conductivity |
| --- | --- |
| 0.24 | 0.9% |
| 0.48 | 6.0% |
| 0.96 | 20.5% |
| 1.9 | 45.7% |
| 3.9 | 68.7% |
| 7.7 | 83.6% |
| 15 | 92.0% |
| 31 | 95.2% |

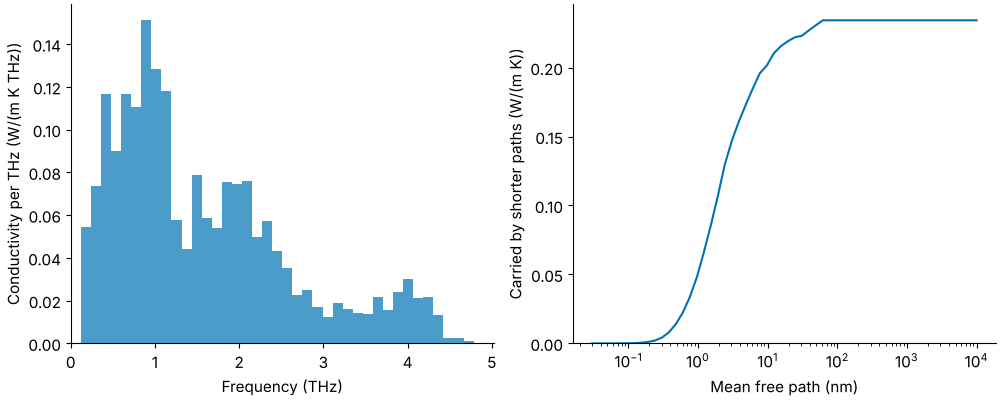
Which phonons of F1 carry the particle part of the conductivity at 300 K, by frequency (left) and accumulated over mean free path (right). Half of it comes from under 1.2 THz, and half from paths shorter than 2.1 nm.

Walls a distance L apart add a rate of about v/L to each mode. This is the mean conductivity with them, taking the terms between branches as unchanged, beside that of an isotopically pure crystal.

| T (K) | Large crystal | L = 10 nm | L = 30 nm | L = 100 nm | L = 1,000 nm | No isotopes |
| --- | --- | --- | --- | --- | --- | --- |
| 100 | 1.16 | 0.848 | 0.978 | 1.08 | 1.15 | 1.17 |
| 300 | 0.724 | 0.666 | 0.696 | 0.713 | 0.723 | 0.726 |
| 600 | 0.545 | 0.526 | 0.537 | 0.542 | 0.545 | 0.545 |

### Convergence

At 300 K, as means over directions in W/(m K):

| Run | Wave vectors | Range of the constants (Å) | As particles | Between branches | Total |
| --- | --- | --- | --- | --- | --- |
| Main | 144 | 6.98 | 0.234 | 0.490 | 0.724 |
| Coarser mesh | 48 | 6.98 | 0.259 | 0.464 | 0.723 |
| Coarser mesh and shorter range | 48 | 5.72 | 0.333 | 0.480 | 0.813 |

The bar below also uses the test against r²SCAN+rVV10 that was made for the thermal expansion, in which the potential's harmonic forces were 0.91 times DFT's, and its anharmonic ones 0.94 times.

The runs' differences give an error bar on the mean at 300 K. Where the finer mesh gives more, what a mesh misses is taken to go as its spacing. The particle part goes as the harmonic constants to the power 3.5, over the square of the cubic ones, and the coherence roughly as the root of the harmonic ones. Scaling each set to match DFT's forces gives the last two rows.

| Source | Arithmetic | Change (W/(m K)) |
| --- | --- | --- |
| Mesh, carried on to an endless one | (0.724 − 0.723)/(∛(144/48) − 1) | 0.002 |
| Range of the constants | 0.813 − 0.723 | 0.090 |
| The potential against DFT, in the particle part | 0.234 × (0.94²/0.91^3.5 − 1) | 0.054 |
| The potential against DFT, in the coherence | 0.490 × (1/√0.91 − 1) | 0.024 |

The root of the sum of their squares is 0.108 W/(m K).

A finite mesh misses the longest sound waves, and relaxation times treat collisions that keep the crystal momentum as if they resisted the flow. Both tend to make the value too low, and leaving out four-phonon scattering and defects makes it too high.

## The polymorph's values

At 300 K the mean is 0.72 ± 0.11 W/(m K). That bar is the mean's alone, and covers the mesh and the range of the third-order constants, and the potential's difference from DFT. It doesn't cover the harmonic supercell's size, four-phonon scattering, the shift of frequencies with temperature or defects, which may matter more.

At 300 K F1 conducts 1.01, 0.948 and 0.246 W/(m K) along its conventional axes a, b and c. Half of its particle part comes from mean free paths under 2.1 nm, and grains of 30 nm would bring the mean down to 0.696 W/(m K).

This is the lattice's part alone. If it is a metal, as in the DFT that relaxed it, the electrons carry heat too and scatter the phonons, and both are left out. With the force constants interpolated between the supercell's own wave vectors, F1 has imaginary modes down to 0.21i THz, which are left out of any sum that meets them. At q = (−1/18, −2/9, 1/9) in the conventional cell's reciprocal axes, interpolation gives 0.21i THz, and a supercell that holds that wave vector gives 0.26 THz. So that mode is an artefact of the interpolation. In F1 54% of the rms force at 600 K isn't harmonic, so its values at that temperature and above are rough. For Sn in F1 48% of the rms force isn't harmonic at 300 K, so that element's motion is rough from there. No separate long-range electric term is added to the phonons, so the splitting of longitudinal from transverse optical modes is missing at Γ and rough near it. The values are for a perfect crystal, and assume that the phase survives at each temperature.


